# Polymorphs under pressure: GdMnSbO5, polymorph S2

DFT here is VASP in r²SCAN+rVV10.

The nominal charges in GdMnSbO5 are Gd +3, Mn +2, Sb +5 and O -2.

## The polymorphs of GdMnSbO5 under pressure

Pressure favours the denser polymorph, since its free energy rises at a rate equal to its volume. All are counted from S2, which has the lowest free energy at 300 K among those calculated in DFT, though it need not have the lowest static energy. To first order, one that lies ΔF above it and differs in volume by ΔV overtakes it at P = −ΔF/ΔV, where one GPa times one Å³ is 6.2415 meV. The static energy ΔE gives a second estimate, without vibrations or the orderings' entropy.

No new runs are needed for this. A static energy is that of the polymorph's lowest state, as it was relaxed for the ranking in r²SCAN+rVV10 without a U and with spins started parallel, with no spin–orbit coupling, and a volume is the mean over its states by their shares at 300 K. The free energies are those of the polymorphs' ranking, which adds the learned potential's harmonic vibrations and the orderings' entropy to DFT's energies. A relaxation settles a volume only roughly, so a ΔV within a chosen 0.5%, here 0.061 Å³/atom, is taken to leave the crossing unresolved.

| polymorph | volume (Å³/atom) | ΔV (Å³/atom) | ΔF at 300 K (meV/atom) | static ΔE (meV/atom) | crossing at 300 K (GPa) | static crossing (GPa) |
| --- | --- | --- | --- | --- | --- | --- |
| S2 | 12.129 | 0.000 | 0.00 | 0.00 | — | — |
| S3 | 12.107 | -0.022 | +0.02 | +0.70 | unresolved | unresolved |
| F2 | 12.065 | -0.064 | +3.71 | +2.27 | 9.29 | 5.68 |
| S125 | 12.640 | +0.511 | +30.17 | +32.28 | none | none |

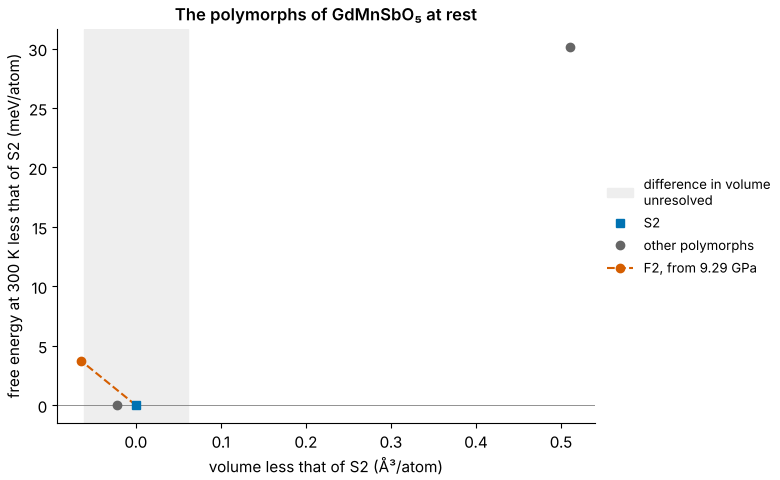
Each polymorph's free energy at 300 K against its static volume, both counted from those of S2. Pressure favours the points to the left. A dashed line leads to each polymorph that takes over, and its steepness is proportional to the pressure at which it does.

First order neglects that two polymorphs may compress differently, so it holds only at a pressure that is small beside the bulk modulus. That of S2 is 165.6 GPa, and the order is followed to a fifth of it, 33.1 GPa. At 300 K, F2 takes over from S2 at 3.71/(0.064 × 6.2415) = 9.29 GPa. Moving their difference in volume by 0.061 either way makes that 4.76 to above 33.1 GPa, and each meV per atom of error in their free energies moves it by 2.50 GPa. Allowing for a volume that is up to 0.061 Å³/atom smaller than calculated, S3 might overtake S2 below 9.29 GPa. Allowing for a volume that is up to 0.061 Å³/atom smaller than calculated, S3 might overtake F2 below 33.1 GPa.

### How far to trust it

The thermal terms are the learned potential's and harmonic, which is poor for a polymorph with soft modes, and nothing here measures their error. The volumes are static ones at rest, so thermal expansion is left out. Only polymorphs that were calculated in DFT are compared, so a denser one that is high at rest would be missed, and so would decomposition into other compounds. The first-order comparison has no U, whose effect on that order wasn't calculated.
